# Infrared spectrum and reflectivity: Cs3ReS3F, polymorph S3

The nominal charges in Cs3ReS3F are Cs +1, Re +4, S -2 and F -1.

## The lines

A vibration absorbs infrared light if it moves charge. Its dipole p is the sum over the atoms of the Born charge times the mass-weighted eigenvector over the root of the mass. The modes are from r²SCAN+rVV10 and the Born charges from r²SCAN, both in our DFT code. A line's strength, averaged over directions, is 974.88 |p|² in km/mol of cells, with p in e/√amu. For the strongest, at 443 cm⁻¹ (A′), that is 974.88 × 0.60891 = 593.6 km/mol, or 296.8 for each of the cell's 2 formula units.

| cm⁻¹ | µm | Symmetry | Strength (km/mol per formula unit) | Share of all (%) | Share along x, y, z (%) | Kinetic energy and motion |
| --- | --- | --- | --- | --- | --- | --- |
| 23.8 | 419.8 | A′ (⊥ b) | 1.88 | 0.1 | 98 0 2 | Cs 89% |
| 40.2 | 248.9 | A″ (∥ b) | 0.0107 | 0.0 | 0 100 0 | Cs 96% |
| 41.1 | 243.4 | A′ (⊥ b) | 2.09 | 0.2 | 89 0 11 | Cs 97% |
| 44.0 | 227.1 | A″ (∥ b) | 0.0626 | 0.0 | 0 100 0 | Cs 91% |
| 45.8 | 218.3 | A′ (⊥ b) | 2.65 | 0.2 | 25 0 75 | Cs 92% |
| 49.2 | 203.1 | A′ (⊥ b) | 6.98 | 0.5 | 99 0 1 | Cs 92% |
| 53.0 | 188.8 | A″ (∥ b) | 19.4 | 1.5 | 0 100 0 | Cs 46%, Re 29%, S 24% |
| 57.9 | 172.7 | A′ (⊥ b) | 18.5 | 1.4 | 44 0 56 | Cs 77%, Re 15% |
| 63.6 | 157.2 | A′ (⊥ b) | 0.0747 | 0.0 | 95 0 5 | Cs 96% |
| 64.2 | 155.9 | A″ (∥ b) | 8.90 | 0.7 | 0 100 0 | Cs 42%, Re 28%, S 27% |
| 66.6 | 150.1 | A′ (⊥ b) | 32.2 | 2.5 | 54 0 46 | Cs 62%, Re 28% |
| 70.3 | 142.3 | A″ (∥ b) | 4.68 | 0.4 | 0 100 0 | Cs 62%, S 21%, Re 17% |
| 70.8 | 141.2 | A′ (⊥ b) | 3.76 | 0.3 | 1 0 99 | Cs 87% |
| 73.0 | 137.0 | A′ (⊥ b) | 18.3 | 1.4 | 93 0 7 | Cs 78%, Re 15% |
| 74.4 | 134.4 | A″ (∥ b) | 4.06 | 0.3 | 0 100 0 | Cs 90% |
| 78.3 | 127.7 | A′ (⊥ b) | 32.1 | 2.5 | 6 0 94 | Cs 80% |
| 81.9 | 122.1 | A′ (⊥ b) | 3.92 | 0.3 | 50 0 50 | Cs 92% |
| 84.9 | 117.7 | A″ (∥ b) | 2.31 | 0.2 | 0 100 0 | S 49%, Re 36%; shifts ReS₃ groups |
| 90.6 | 110.4 | A″ (∥ b) | 0.115 | 0.0 | 0 100 0 | Cs 77% |
| 99.6 | 100.4 | A′ (⊥ b) | 2.99 | 0.2 | 60 0 40 | Cs 88% |
| 108.6 | 92.1 | A′ (⊥ b) | 1.39 | 0.1 | 40 0 60 | S 67%, Cs 29%; turns ReS₃ groups |
| 113.8 | 87.9 | A″ (∥ b) | 0.960 | 0.1 | 0 100 0 | S 80%; turns ReS₃ groups |
| 118.2 | 84.6 | A″ (∥ b) | 44.8 | 3.5 | 0 100 0 | F 90% |
| 139.8 | 71.6 | A′ (⊥ b) | 0.824 | 0.1 | 49 0 51 | S 90%; turns ReS₃ groups |
| 144.9 | 69.0 | A″ (∥ b) | 0.784 | 0.1 | 0 100 0 | F 88% |
| 145.4 | 68.8 | A′ (⊥ b) | 80.6 | 6.3 | 82 0 18 | F 82% |
| 150.2 | 66.6 | A′ (⊥ b) | 8.85 | 0.7 | 10 0 90 | S 88%; turns ReS₃ groups |
| 160.5 | 62.3 | A″ (∥ b) | 0.143 | 0.0 | 0 100 0 | S 80% |
| 165.0 | 60.6 | A′ (⊥ b) | 105 | 8.2 | 9 0 91 | F 74%, S 19% |
| 171.4 | 58.3 | A′ (⊥ b) | 2.08 | 0.2 | 26 0 74 | S 95% |
| 172.5 | 58.0 | A″ (∥ b) | 1.86 | 0.1 | 0 100 0 | S 94% |
| 181.5 | 55.1 | A″ (∥ b) | 1.70 | 0.1 | 0 100 0 | S 80%, Re 19%; bends ReS₃ groups |
| 182.3 | 54.8 | A′ (⊥ b) | 3.20 | 0.2 | 34 0 66 | S 86%; bends ReS₃ groups |
| 185.9 | 53.8 | A″ (∥ b) | 12.0 | 0.9 | 0 100 0 | S 55%, Re 32% |
| 190.2 | 52.6 | A″ (∥ b) | 88.6 | 6.9 | 0 100 0 | F 83% |
| 191.0 | 52.3 | A′ (⊥ b) | 5.55 | 0.4 | 64 0 36 | S 77%, F 18%; bends ReS₃ groups |
| 191.8 | 52.1 | A″ (∥ b) | 0.379 | 0.0 | 0 100 0 | S 77%, Re 22%; bends ReS₃ groups |
| 216.9 | 46.1 | A′ (⊥ b) | 37.0 | 2.9 | 94 0 6 | F 93% |
| 262.6 | 38.1 | A′ (⊥ b) | 0.107 | 0.0 | 0 0 100 | Re 95% |
| 426.4 | 23.5 | A″ (∥ b) | 0.117 | 0.0 | 0 100 0 | S 78%, Re 22%; stretches Re–S out of phase |
| 432.7 | 23.1 | A″ (∥ b) | 4.65 | 0.4 | 0 100 0 | S 79%, Re 21%; stretches Re–S out of phase |
| 436.2 | 22.9 | A′ (⊥ b) | 285 | 22.3 | 68 0 32 | S 79%, Re 21%; stretches Re–S out of phase |
| 443.5 | 22.5 | A′ (⊥ b) | 297 | 23.2 | 29 0 71 | S 79%, Re 21%; stretches Re–S out of phase |
| 444.1 | 22.5 | A″ (∥ b) | 129 | 10.1 | 0 100 0 | S 95%; stretches Re–S symmetrically |
| 457.2 | 21.9 | A′ (⊥ b) | 3.87 | 0.3 | 100 0 0 | S 97%; stretches Re–S symmetrically |

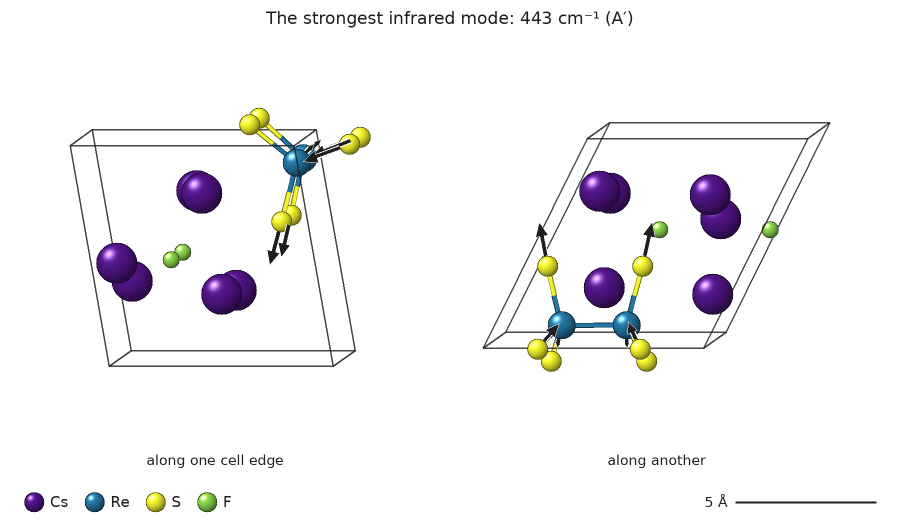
The strongest infrared mode of polymorph S3 of Cs3ReS3F, at 443 cm⁻¹ (A′). Its kinetic energy and motion: S 79%, Re 21%; stretches Re–S out of phase. The arrows give the atoms' displacements, much enlarged and seen along two edges of the cell. Those under 15% of the largest are left out.

## The spectrum

A line's oscillator tensor is S(αβ) = 4π(e²/4πε₀) p(α) p(β)/V, with e²/4πε₀ = 14.400 eV Å and V = 480.52 Å³, times 521.47² to put it in cm⁻². With ε∞, from the permittivity's run, in the last row:

| cm⁻¹ | S xx | yy | zz | yz | xz | xy |
| --- | --- | --- | --- | --- | --- | --- |
| 23.8 | 387 | 0 | 7 | 0 | -53 | 0 |
| 40.2 | 0 | 2 | 0 | 0 | 0 | 0 |
| 41.1 | 391 | 0 | 48 | 0 | -137 | 0 |
| 44.0 | 0 | 13 | 0 | 0 | 0 | 0 |
| 45.8 | 140 | 0 | 418 | 0 | -242 | 0 |
| 49.2 | 1459 | 0 | 8 | 0 | -105 | 0 |
| 53.0 | 0 | 4071 | 0 | 0 | 0 | 0 |
| 57.9 | 1717 | 0 | 2167 | 0 | -1929 | 0 |
| 63.6 | 15 | 0 | 1 | 0 | 4 | 0 |
| 64.2 | 0 | 1869 | 0 | 0 | 0 | 0 |
| 66.6 | 3623 | 0 | 3141 | 0 | 3373 | 0 |
| 70.3 | 0 | 983 | 0 | 0 | 0 | 0 |
| 70.8 | 11 | 0 | 779 | 0 | 92 | 0 |
| 73.0 | 3560 | 0 | 288 | 0 | -1013 | 0 |
| 74.4 | 0 | 854 | 0 | 0 | 0 | 0 |
| 78.3 | 408 | 0 | 6335 | 0 | 1607 | 0 |
| 81.9 | 413 | 0 | 410 | 0 | 411 | 0 |
| 84.9 | 0 | 485 | 0 | 0 | 0 | 0 |
| 90.6 | 0 | 24 | 0 | 0 | 0 | 0 |
| 99.6 | 376 | 0 | 253 | 0 | -308 | 0 |
| 108.6 | 116 | 0 | 175 | 0 | 143 | 0 |
| 113.8 | 0 | 202 | 0 | 0 | 0 | 0 |
| 118.2 | 0 | 9402 | 0 | 0 | 0 | 0 |
| 139.8 | 84 | 0 | 89 | 0 | -87 | 0 |
| 144.9 | 0 | 165 | 0 | 0 | 0 | 0 |
| 145.4 | 13959 | 0 | 2977 | 0 | 6446 | 0 |
| 150.2 | 195 | 0 | 1665 | 0 | 570 | 0 |
| 160.5 | 0 | 30 | 0 | 0 | 0 | 0 |
| 165.0 | 1979 | 0 | 20055 | 0 | -6301 | 0 |
| 171.4 | 115 | 0 | 323 | 0 | -193 | 0 |
| 172.5 | 0 | 391 | 0 | 0 | 0 | 0 |
| 181.5 | 0 | 357 | 0 | 0 | 0 | 0 |
| 182.3 | 228 | 0 | 444 | 0 | 318 | 0 |
| 185.9 | 0 | 2516 | 0 | 0 | 0 | 0 |
| 190.2 | 0 | 18619 | 0 | 0 | 0 | 0 |
| 191.0 | 744 | 0 | 423 | 0 | -561 | 0 |
| 191.8 | 0 | 80 | 0 | 0 | 0 | 0 |
| 216.9 | 7278 | 0 | 492 | 0 | 1891 | 0 |
| 262.6 | 0 | 0 | 22 | 0 | 1 | 0 |
| 426.4 | 0 | 25 | 0 | 0 | 0 | 0 |
| 432.7 | 0 | 976 | 0 | 0 | 0 | 0 |
| 436.2 | 40566 | 0 | 19377 | 0 | -28037 | 0 |
| 443.5 | 18163 | 0 | 44191 | 0 | 28331 | 0 |
| 444.1 | 0 | 27061 | 0 | 0 | 0 | 0 |
| 457.2 | 813 | 0 | 0 | 0 | 8 | 0 |
| ε∞ | 3.811 | 3.928 | 3.899 | 0.000 | 0.052 | 0.000 |

Each line is a damped oscillator, which adds S/(ω₀² − ω² − iγω) to ε∞. A harmonic calculation gives no γ, so for drawing and tabulating the curves it is set to 3 cm⁻¹ plus 2% of ω₀, which is a setting and not a result. The peaks' heights rest on that, and their areas don't. With the complex index N = √ε, the reflectivity at normal incidence is |(N − 1)/(N + 1)|² and the absorption coefficient is 4πω Im N, with ω in cm⁻¹. Where a line is strong enough for its longitudinal frequency to lie well above it compared with the damping, the real part of the permittivity along its polarisation is negative over much of the range between the two, so light of that polarisation is strongly reflected there (a reststrahlen band), with a peak reflectivity that depends on the assumed damping. The permittivity has off-diagonal entries, which mix the polarisations, so these curves from its diagonal are approximate.

| cm⁻¹ | ε xx (real, imaginary) | ε yy (real, imaginary) | ε zz (real, imaginary) | Reflectivity along x, y, z (%) | Mean absorption (cm⁻¹) |
| --- | --- | --- | --- | --- | --- |
| 5 | 8.87, 0.04 | 7.74, 0.02 | 8.19, 0.02 | 24.7 22.2 23.2 | 0.276 |
| 10 | 9.05, 0.10 | 7.80, 0.04 | 8.25, 0.03 | 25.1 22.3 23.4 | 1.24 |
| 15 | 9.46, 0.24 | 7.91, 0.06 | 8.35, 0.06 | 26.0 22.6 23.6 | 3.69 |
| 20 | 10.54, 0.93 | 8.07, 0.09 | 8.52, 0.10 | 28.1 23.0 24.0 | 14.6 |
| 25 | 6.83, 3.26 | 8.31, 0.13 | 8.66, 0.17 | 23.0 23.5 24.3 | 69.0 |
| 30 | 8.32, 0.60 | 8.68, 0.19 | 9.00, 0.18 | 23.6 24.3 25.0 | 20.8 |
| 35 | 9.69, 0.65 | 9.24, 0.30 | 9.51, 0.29 | 26.5 25.5 26.1 | 29.5 |
| 40 | 11.25, 2.62 | 10.19, 0.57 | 10.35, 0.75 | 30.0 27.4 27.7 | 99.7 |
| 45 | 11.38, 2.93 | 12.01, 1.37 | 10.97, 2.53 | 30.4 30.7 29.5 | 190 |
| 50 | 7.08, 7.46 | 16.74, 6.41 | 10.72, 1.39 | 31.4 38.9 28.6 | 471 |
| 55 | 10.34, 3.96 | -0.90, 9.73 | 14.20, 3.83 | 29.7 43.8 34.8 | 787 |
| 60 | 6.54, 5.37 | 5.18, 3.13 | 7.53, 5.92 | 26.7 19.6 28.8 | 667 |
| 65 | 11.99, 9.86 | 2.68, 7.01 | 12.88, 8.80 | 38.0 30.7 37.5 | 1102 |
| 70 | 3.98, 8.06 | 3.58, 4.81 | 5.58, 7.22 | 32.5 23.0 30.2 | 1176 |
| 75 | -3.21, 7.35 | 1.84, 3.47 | 9.57, 7.74 | 48.8 18.4 33.6 | 1432 |
| 80 | -0.34, 2.85 | 3.20, 1.04 | -5.17, 12.61 | 26.5 9.3 56.1 | 1548 |
| 85 | 0.81, 1.17 | 3.86, 1.65 | -2.14, 2.57 | 6.8 12.9 47.4 | 933 |
| 90 | 2.32, 0.57 | 4.22, 0.61 | 0.79, 0.99 | 4.9 12.2 5.6 | 309 |
| 95 | 3.33, 0.52 | 5.06, 0.42 | 2.35, 0.66 | 8.8 14.9 5.3 | 178 |
| 100 | 3.52, 1.01 | 5.89, 0.47 | 2.99, 0.88 | 10.3 17.4 8.2 | 259 |
| 105 | 3.90, 0.44 | 6.95, 0.73 | 3.60, 0.48 | 10.9 20.4 9.8 | 165 |
| 110 | 4.27, 0.42 | 8.72, 1.65 | 3.92, 0.51 | 12.2 24.9 11.0 | 235 |
| 115 | 4.78, 0.30 | 11.53, 6.58 | 4.44, 0.29 | 13.9 33.9 12.8 | 516 |
| 120 | 5.33, 0.32 | -2.54, 10.21 | 4.95, 0.27 | 15.7 48.5 14.5 | 1351 |
| 125 | 5.97, 0.43 | -0.46, 2.08 | 5.46, 0.31 | 17.6 26.3 16.1 | 676 |
| 130 | 6.85, 0.67 | 1.56, 0.82 | 6.05, 0.40 | 20.1 3.5 17.9 | 287 |
| 135 | 8.28, 1.32 | 2.63, 0.48 | 6.84, 0.63 | 23.8 6.0 20.1 | 281 |
| 140 | 10.96, 3.94 | 3.33, 0.38 | 7.98, 1.41 | 30.6 8.7 23.2 | 549 |
| 145 | 6.48, 16.12 | 3.75, 0.46 | 7.93, 4.41 | 45.4 10.4 26.7 | 1948 |
| 150 | -3.00, 5.11 | 4.11, 0.30 | 6.21, 3.73 | 48.2 11.6 22.7 | 1826 |
| 155 | -0.02, 1.70 | 4.56, 0.29 | 7.64, 2.61 | 19.2 13.2 23.6 | 949 |
| 160 | 1.83, 1.26 | 5.02, 0.35 | 11.53, 5.87 | 6.2 14.7 33.2 | 912 |
| 165 | 1.85, 2.36 | 5.56, 0.45 | 3.15, 19.55 | 12.4 16.4 50.9 | 2583 |
| 170 | 1.59, 0.94 | 6.28, 0.78 | -5.18, 5.85 | 4.1 18.7 58.7 | 2180 |
| 175 | 2.26, 0.49 | 6.94, 1.19 | -2.03, 2.03 | 4.6 20.7 49.9 | 1431 |
| 180 | 2.82, 0.45 | 8.61, 2.28 | -0.15, 1.19 | 6.8 25.2 20.7 | 1012 |
| 185 | 3.10, 0.47 | 10.38, 6.39 | 0.59, 0.84 | 7.9 32.5 6.0 | 1201 |
| 190 | 3.35, 0.76 | 3.29, 15.27 | 1.26, 0.71 | 9.3 46.0 2.5 | 2384 |
| 195 | 3.25, 0.47 | -3.99, 5.14 | 1.53, 0.42 | 8.5 54.0 1.8 | 2116 |
| 200 | 3.70, 0.36 | -1.38, 1.70 | 1.96, 0.26 | 10.1 42.9 3.0 | 1275 |
| 205 | 4.22, 0.50 | 0.11, 0.82 | 2.30, 0.20 | 12.1 14.3 4.3 | 674 |
| 210 | 4.97, 1.08 | 0.97, 0.48 | 2.58, 0.21 | 15.2 1.4 5.5 | 476 |
| 215 | 5.06, 3.66 | 1.53, 0.32 | 2.78, 0.36 | 20.8 1.5 6.4 | 904 |
| 220 | 1.02, 2.73 | 1.91, 0.23 | 2.66, 0.27 | 16.5 2.7 5.9 | 1048 |
| 225 | 1.64, 0.83 | 2.20, 0.17 | 2.83, 0.13 | 3.6 3.8 6.5 | 387 |
| 230 | 2.24, 0.38 | 2.42, 0.13 | 2.99, 0.09 | 4.3 4.8 7.1 | 188 |
| 235 | 2.60, 0.22 | 2.60, 0.11 | 3.11, 0.08 | 5.6 5.5 7.6 | 121 |
| 240 | 2.84, 0.15 | 2.74, 0.09 | 3.21, 0.06 | 6.5 6.1 8.1 | 89.3 |
| 245 | 3.01, 0.11 | 2.87, 0.08 | 3.30, 0.06 | 7.2 6.6 8.4 | 71.6 |
| 250 | 3.15, 0.09 | 2.97, 0.07 | 3.38, 0.05 | 7.8 7.1 8.7 | 60.3 |
| 255 | 3.26, 0.07 | 3.06, 0.06 | 3.46, 0.05 | 8.2 7.4 9.0 | 53.0 |
| 260 | 3.35, 0.06 | 3.14, 0.05 | 3.52, 0.05 | 8.6 7.8 9.3 | 48.9 |
| 265 | 3.43, 0.05 | 3.21, 0.05 | 3.57, 0.05 | 8.9 8.1 9.5 | 44.8 |
| 270 | 3.50, 0.05 | 3.28, 0.04 | 3.63, 0.04 | 9.2 8.3 9.7 | 40.2 |
| 275 | 3.56, 0.05 | 3.33, 0.04 | 3.68, 0.04 | 9.4 8.5 9.9 | 37.5 |
| 280 | 3.62, 0.04 | 3.39, 0.04 | 3.73, 0.04 | 9.7 8.8 10.1 | 35.7 |
| 285 | 3.67, 0.04 | 3.43, 0.03 | 3.78, 0.04 | 9.9 8.9 10.3 | 34.4 |
| 290 | 3.72, 0.04 | 3.48, 0.03 | 3.83, 0.04 | 10.1 9.1 10.5 | 33.6 |
| 295 | 3.77, 0.04 | 3.52, 0.03 | 3.87, 0.04 | 10.3 9.3 10.6 | 33.1 |
| 300 | 3.82, 0.04 | 3.56, 0.03 | 3.92, 0.04 | 10.4 9.4 10.8 | 33.0 |
| 305 | 3.86, 0.04 | 3.60, 0.03 | 3.96, 0.04 | 10.6 9.6 11.0 | 33.2 |
| 310 | 3.91, 0.04 | 3.63, 0.03 | 4.00, 0.04 | 10.8 9.7 11.1 | 33.8 |
| 315 | 3.95, 0.04 | 3.67, 0.03 | 4.05, 0.04 | 10.9 9.9 11.3 | 34.6 |
| 320 | 3.99, 0.04 | 3.70, 0.03 | 4.09, 0.04 | 11.1 10.0 11.4 | 35.8 |
| 325 | 4.04, 0.04 | 3.73, 0.03 | 4.14, 0.04 | 11.3 10.1 11.6 | 37.4 |
| 330 | 4.08, 0.04 | 3.76, 0.03 | 4.18, 0.04 | 11.4 10.2 11.8 | 39.3 |
| 335 | 4.13, 0.05 | 3.80, 0.03 | 4.23, 0.05 | 11.6 10.3 11.9 | 41.7 |
| 340 | 4.18, 0.05 | 3.83, 0.03 | 4.28, 0.05 | 11.8 10.5 12.1 | 44.7 |
| 345 | 4.23, 0.05 | 3.86, 0.03 | 4.33, 0.05 | 12.0 10.6 12.3 | 48.2 |
| 350 | 4.28, 0.06 | 3.89, 0.03 | 4.38, 0.06 | 12.1 10.7 12.5 | 52.5 |
| 355 | 4.34, 0.06 | 3.92, 0.03 | 4.44, 0.06 | 12.4 10.8 12.7 | 57.8 |
| 360 | 4.40, 0.07 | 3.96, 0.03 | 4.50, 0.07 | 12.6 11.0 12.9 | 64.1 |
| 365 | 4.47, 0.08 | 4.00, 0.04 | 4.57, 0.08 | 12.8 11.1 13.2 | 71.8 |
| 370 | 4.55, 0.09 | 4.03, 0.04 | 4.65, 0.09 | 13.1 11.2 13.4 | 81.3 |
| 375 | 4.64, 0.10 | 4.08, 0.05 | 4.73, 0.10 | 13.4 11.4 13.7 | 93.1 |
| 380 | 4.74, 0.12 | 4.12, 0.05 | 4.83, 0.12 | 13.7 11.6 14.0 | 108 |
| 385 | 4.85, 0.14 | 4.17, 0.06 | 4.94, 0.14 | 14.1 11.8 14.4 | 127 |
| 390 | 4.99, 0.17 | 4.23, 0.07 | 5.07, 0.17 | 14.6 12.0 14.8 | 152 |
| 395 | 5.15, 0.21 | 4.30, 0.08 | 5.23, 0.20 | 15.1 12.2 15.3 | 185 |
| 400 | 5.35, 0.27 | 4.38, 0.10 | 5.42, 0.25 | 15.7 12.5 16.0 | 231 |
| 405 | 5.61, 0.36 | 4.48, 0.13 | 5.66, 0.33 | 16.6 12.8 16.7 | 297 |
| 410 | 5.94, 0.49 | 4.60, 0.17 | 5.96, 0.44 | 17.6 13.3 17.6 | 395 |
| 415 | 6.39, 0.72 | 4.76, 0.23 | 6.37, 0.62 | 18.9 13.8 18.8 | 552 |
| 420 | 7.03, 1.14 | 4.97, 0.33 | 6.93, 0.95 | 20.8 14.5 20.5 | 824 |
| 425 | 7.95, 2.05 | 5.26, 0.53 | 7.74, 1.61 | 23.7 15.6 22.8 | 1359 |
| 430 | 8.93, 4.34 | 5.62, 0.94 | 8.73, 3.17 | 28.0 16.9 26.3 | 2580 |
| 435 | 6.85, 8.78 | 6.00, 1.70 | 8.42, 6.42 | 33.9 18.8 30.5 | 5194 |
| 440 | 1.58, 8.16 | 6.03, 3.55 | 5.66, 8.93 | 35.3 22.1 34.0 | 7552 |
| 445 | -0.77, 5.69 | 2.90, 5.05 | -0.05, 9.02 | 36.2 24.1 40.6 | 9585 |
| 450 | -0.81, 2.83 | 1.11, 2.61 | -1.78, 4.36 | 31.3 15.4 40.5 | 7728 |
| 455 | 0.08, 1.55 | 1.54, 1.19 | -0.72, 2.09 | 17.2 5.5 30.1 | 4808 |
| 460 | 0.70, 0.97 | 2.03, 0.64 | 0.22, 1.18 | 6.0 4.1 13.2 | 2733 |
| 465 | 1.19, 0.62 | 2.37, 0.39 | 0.88, 0.74 | 2.0 4.8 3.3 | 1498 |
| 470 | 1.57, 0.42 | 2.61, 0.26 | 1.35, 0.51 | 1.9 5.7 1.7 | 917 |
| 475 | 1.86, 0.31 | 2.79, 0.19 | 1.70, 0.37 | 2.6 6.3 2.2 | 623 |
| 480 | 2.08, 0.24 | 2.92, 0.14 | 1.96, 0.28 | 3.4 6.9 3.0 | 454 |
| 485 | 2.26, 0.19 | 3.02, 0.11 | 2.17, 0.22 | 4.1 7.3 3.8 | 347 |
| 490 | 2.40, 0.15 | 3.10, 0.09 | 2.33, 0.18 | 4.7 7.6 4.4 | 276 |
| 495 | 2.52, 0.13 | 3.17, 0.07 | 2.47, 0.15 | 5.2 7.9 5.0 | 225 |
| 500 | 2.62, 0.11 | 3.23, 0.06 | 2.58, 0.12 | 5.6 8.1 5.5 | 187 |
| 505 | 2.70, 0.09 | 3.28, 0.05 | 2.68, 0.11 | 6.0 8.3 5.9 | 159 |
| 510 | 2.78, 0.08 | 3.32, 0.04 | 2.76, 0.09 | 6.3 8.5 6.2 | 136 |
| 515 | 2.84, 0.07 | 3.35, 0.04 | 2.84, 0.08 | 6.5 8.6 6.5 | 119 |
| 520 | 2.90, 0.06 | 3.39, 0.03 | 2.90, 0.07 | 6.8 8.8 6.8 | 105 |
| 525 | 2.95, 0.06 | 3.41, 0.03 | 2.96, 0.06 | 7.0 8.9 7.0 | 92.9 |
| 530 | 3.00, 0.05 | 3.44, 0.03 | 3.01, 0.06 | 7.2 9.0 7.2 | 83.1 |
| 535 | 3.04, 0.04 | 3.46, 0.02 | 3.06, 0.05 | 7.3 9.1 7.4 | 75.0 |

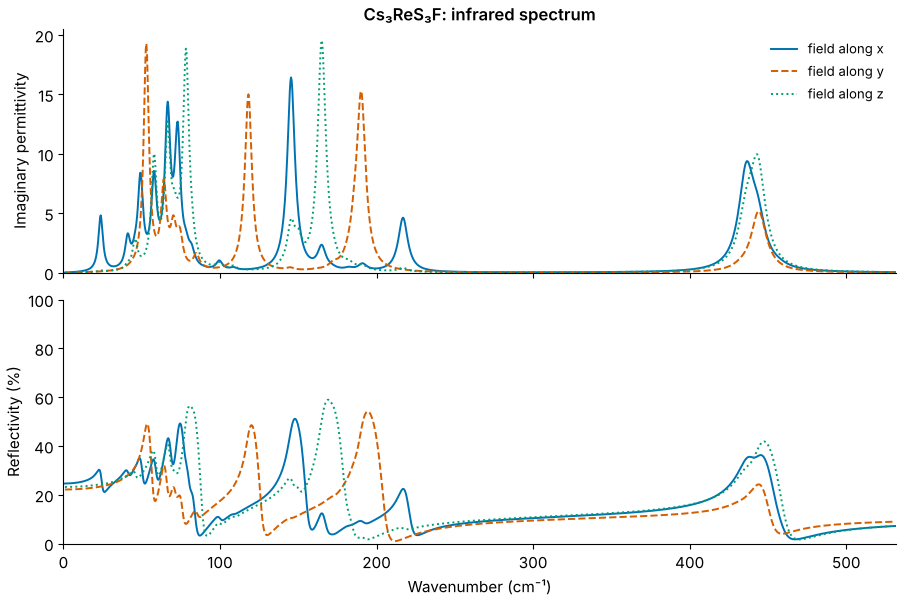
The imaginary permittivity (top) and the reflectivity at normal incidence (bottom) of polymorph S3 of Cs3ReS3F, for light polarised along each Cartesian axis. Each line has an assumed width of 3 cm⁻¹ plus 2% of its frequency.

Without damping, the widest bands of negative permittivity are 444–455 cm⁻¹ along x; 190–205 cm⁻¹ along y; 444–461 cm⁻¹ along z.

## Error bars

The whole strength is 1280 ± 10 km/mol per formula unit. Worked out again, it changes by 9.7 with the Born charges raised by the program's estimate of their error. With the field's response in HSE06 instead it is 1392 km/mol per formula unit, which the error bar leaves out.

The error bars are numerical, and rounded up. They leave out the functional's own error, which is usually the larger, and all effects of temperature.

## Limits

Widths are assumed. Overtones, combinations, free carriers and the shifts that a powder's grains cause are left out.
